# The orderings of TbNd2Zr3 on framework F1

TbNd2Zr3 is treated as an alloy, with no charges. This lists ways in which its elements can be arranged on one framework, each relaxed, atoms and cell together. These energies come from a learned interatomic potential, not from DFT, and are for static structures at zero pressure.

Framework F1 was taken from state S4. In its cell of 48 atoms, Zr, Nd and Tb share sites, which gives 23717177328413240100 arrangements. With the shared sites taken as alike it has space group P63/mmc, and 192 symmetry operations map the cell on itself. 3978 distinct ones were relaxed. A lattice cluster expansion proposed most of them, by importance sampling, but every energy is the potential's own. In 180 the atoms left the framework as they relaxed.

The mean cell, in Å and degrees: a 7.978, b 7.973, c 20.504, α 90.1, β 90.0, γ 94.4
Every site is shared.
The shared sites:
1 0.585 0.915 0.024
2 0.334 0.163 0.106
3 0.586 0.914 0.189
4 0.668 0.333 0.522
5 0.335 0.163 0.771
6 0.333 0.166 0.440
7 0.337 0.164 0.940
8 0.666 0.336 0.857
9 0.915 0.086 0.272
10 0.918 0.083 0.605
11 0.587 0.916 0.687
12 0.585 0.916 0.357
13 0.661 0.335 0.023
14 0.913 0.087 0.107
15 0.663 0.336 0.189
16 0.584 0.915 0.522
17 0.914 0.085 0.772
18 0.919 0.082 0.440
19 0.914 0.085 0.941
20 0.586 0.915 0.857
21 0.334 0.167 0.273
22 0.335 0.163 0.605
23 0.669 0.334 0.688
24 0.664 0.335 0.356
25 0.088 0.414 0.023
26 0.835 0.667 0.105
27 0.087 0.414 0.189
28 0.167 0.832 0.521
29 0.839 0.663 0.773
30 0.836 0.666 0.440
31 0.835 0.662 0.938
32 0.164 0.833 0.857
33 0.414 0.585 0.273
34 0.416 0.584 0.604
35 0.083 0.416 0.688
36 0.083 0.415 0.357
37 0.165 0.837 0.022
38 0.411 0.588 0.106
39 0.165 0.835 0.190
40 0.085 0.415 0.522
41 0.416 0.586 0.772
42 0.415 0.584 0.439
43 0.417 0.586 0.941
44 0.084 0.415 0.856
45 0.834 0.665 0.274
46 0.836 0.666 0.605
47 0.163 0.834 0.687
48 0.165 0.836 0.356

Each line gives the elements on the shared sites in that order, the space group before relaxing if it isn't P1, the number of arrangements that symmetry makes the same as this one, the relaxed volume in Å³/atom, and the energy in meV per atom above the lowest state of TbNd2Zr3 that the search found. These are the 100 lowest of the 3978, in no order.

Zr Zr Zr Nd Tb Tb Zr Nd Zr Nd Nd Zr Zr Zr Zr Nd Tb Tb Zr Tb Zr Nd Nd Zr Zr Zr Zr Nd Nd Tb Zr Nd Zr Nd Nd Zr Zr Zr Zr Nd Nd Tb Zr Tb Zr Nd Nd Zr, ×192, 27.87, +3.2, left the framework
Zr Zr Nd Nd Zr Nd Zr Zr Nd Tb Zr Nd Zr Zr Nd Nd Zr Nd Zr Zr Nd Tb Zr Nd Zr Zr Tb Nd Zr Nd Zr Zr Nd Tb Zr Tb Zr Zr Tb Tb Zr Nd Zr Zr Nd Tb Zr Nd, ×192, 27.88, +3.0, left the framework
Zr Tb Nd Tb Zr Nd Zr Zr Nd Zr Zr Nd Zr Tb Tb Tb Zr Nd Zr Zr Nd Zr Zr Nd Zr Tb Nd Nd Zr Nd Zr Zr Nd Zr Zr Nd Zr Nd Nd Tb Zr Tb Zr Zr Nd Zr Zr Nd, Cm, ×96, 27.87, +3.1, left the framework
Zr Zr Tb Nd Zr Nd Zr Zr Nd Tb Zr Nd Zr Zr Nd Nd Zr Nd Zr Zr Tb Tb Zr Nd Zr Zr Tb Nd Zr Nd Zr Zr Nd Nd Zr Nd Zr Zr Tb Nd Zr Nd Zr Zr Tb Tb Zr Nd, Cm, ×96, 27.88, +3.1, left the framework
Zr Tb Nd Tb Zr Nd Zr Zr Nd Zr Zr Nd Zr Nd Nd Tb Zr Tb Zr Zr Nd Zr Zr Nd Zr Tb Nd Tb Zr Nd Zr Zr Nd Zr Zr Tb Zr Nd Nd Tb Zr Nd Zr Zr Nd Zr Zr Nd, ×192, 27.88, +3.1, left the framework
Zr Zr Zr Nd Nd Tb Zr Tb Zr Nd Nd Zr Zr Zr Zr Nd Nd Nd Zr Tb Zr Nd Nd Zr Zr Zr Zr Nd Nd Tb Zr Tb Zr Tb Nd Zr Zr Zr Zr Nd Nd Tb Zr Tb Zr Nd Nd Zr, Cm, ×96, 27.88, +2.0, left the framework
Zr Zr Zr Nd Zr Nd Zr Zr Tb Nd Tb Nd Zr Zr Zr Nd Zr Nd Zr Zr Nd Tb Tb Nd Zr Zr Zr Nd Zr Nd Zr Zr Tb Nd Tb Nd Zr Zr Zr Nd Zr Nd Zr Zr Tb Tb Nd Nd, ×192, 27.87, +3.1, left the framework
Zr Zr Zr Nd Tb Nd Zr Zr Zr Nd Nd Tb Zr Zr Zr Nd Tb Nd Zr Zr Zr Nd Tb Nd Zr Zr Zr Nd Tb Nd Zr Zr Zr Nd Nd Tb Zr Zr Zr Nd Tb Nd Zr Zr Zr Nd Tb Nd, Pm, ×48, 27.87, +2.6, left the framework
Nd Nd Nd Zr Zr Zr Tb Zr Tb Zr Zr Tb Nd Nd Nd Zr Zr Zr Nd Zr Tb Zr Zr Tb Nd Nd Tb Zr Zr Zr Nd Zr Nd Zr Zr Tb Nd Nd Nd Zr Zr Zr Nd Zr Nd Zr Zr Tb, ×192, 27.86, +3.3
Zr Zr Zr Tb Tb Zr Nd Nd Zr Nd Nd Zr Zr Zr Zr Tb Nd Zr Nd Tb Zr Nd Nd Zr Zr Zr Zr Tb Nd Zr Tb Nd Zr Nd Nd Zr Zr Zr Zr Tb Nd Zr Tb Nd Zr Nd Nd Zr, ×192, 27.87, +3.2
Zr Zr Zr Tb Nd Tb Zr Nd Zr Nd Nd Zr Zr Zr Zr Tb Nd Tb Zr Nd Zr Nd Nd Zr Zr Zr Zr Tb Nd Tb Zr Nd Zr Nd Nd Zr Zr Zr Zr Nd Nd Tb Zr Tb Zr Nd Nd Zr, Cm, ×96, 27.85, +2.7
Tb Tb Zr Zr Nd Zr Nd Nd Zr Zr Tb Zr Nd Tb Zr Zr Nd Zr Nd Nd Zr Zr Tb Zr Nd Tb Zr Zr Nd Zr Nd Nd Zr Zr Tb Zr Nd Nd Zr Zr Tb Zr Nd Nd Zr Zr Nd Zr, ×192, 27.87, +3.1
Tb Nd Zr Zr Nd Zr Nd Nd Zr Zr Tb Zr Nd Tb Zr Zr Nd Zr Nd Nd Zr Zr Tb Zr Nd Tb Zr Zr Tb Zr Nd Nd Zr Zr Tb Zr Nd Tb Zr Zr Nd Zr Nd Nd Zr Zr Nd Zr, ×192, 27.87, +2.9
Zr Zr Zr Nd Zr Nd Zr Zr Tb Nd Tb Tb Zr Zr Zr Nd Zr Nd Zr Zr Tb Nd Tb Nd Zr Zr Zr Nd Zr Nd Zr Zr Tb Nd Nd Tb Zr Zr Zr Nd Zr Nd Zr Zr Tb Nd Nd Nd, ×192, 27.86, +2.3, left the framework
Tb Zr Zr Zr Nd Zr Nd Nd Zr Tb Nd Zr Tb Zr Zr Zr Nd Zr Nd Nd Zr Tb Nd Zr Tb Zr Zr Zr Nd Zr Nd Tb Zr Nd Nd Zr Tb Zr Zr Zr Nd Zr Nd Nd Zr Nd Tb Zr, ×192, 27.88, +3.4
Zr Zr Zr Nd Nd Tb Zr Tb Zr Nd Nd Zr Zr Zr Zr Nd Nd Tb Zr Tb Zr Nd Nd Zr Zr Zr Zr Tb Nd Tb Zr Nd Zr Nd Nd Zr Zr Zr Zr Nd Nd Tb Zr Tb Zr Nd Nd Zr, Cm, ×96, 27.86, +1.2, left the framework
Tb Tb Nd Zr Zr Tb Zr Zr Nd Zr Zr Nd Tb Nd Nd Zr Zr Nd Zr Zr Nd Zr Zr Nd Tb Nd Nd Zr Zr Nd Zr Zr Nd Zr Zr Nd Tb Tb Nd Zr Zr Tb Zr Zr Nd Zr Zr Nd, P2, ×96, 27.86, +1.9, left the framework
Nd Nd Nd Zr Zr Zr Nd Tb Tb Zr Zr Zr Nd Nd Nd Zr Zr Zr Tb Tb Nd Zr Zr Zr Nd Nd Tb Zr Zr Zr Tb Tb Nd Zr Zr Zr Nd Nd Nd Zr Zr Zr Nd Tb Nd Zr Zr Zr, ×192, 27.87, +3.5
Tb Nd Zr Zr Nd Zr Nd Nd Zr Zr Tb Zr Nd Tb Zr Zr Nd Zr Nd Nd Zr Zr Nd Zr Nd Tb Zr Zr Nd Zr Nd Tb Zr Zr Tb Zr Nd Tb Zr Zr Nd Zr Nd Nd Zr Zr Tb Zr, ×192, 27.88, +3.4
Zr Zr Zr Nd Zr Nd Zr Zr Tb Nd Tb Nd Zr Zr Zr Nd Zr Nd Zr Zr Tb Nd Tb Nd Zr Zr Zr Nd Zr Nd Zr Zr Tb Nd Nd Tb Zr Zr Zr Nd Zr Nd Zr Zr Nd Tb Tb Nd, Cm, ×96, 27.87, +2.9, left the framework
Nd Nd Nd Zr Zr Zr Nd Tb Tb Zr Zr Zr Nd Nd Nd Zr Zr Zr Tb Tb Nd Zr Zr Zr Nd Nd Nd Zr Zr Zr Nd Tb Tb Zr Zr Zr Nd Nd Nd Zr Zr Zr Tb Tb Nd Zr Zr Zr, Pm, ×48, 27.87, +2.6
Zr Zr Zr Nd Tb Nd Zr Zr Zr Nd Tb Tb Zr Zr Zr Nd Nd Nd Zr Zr Zr Nd Nd Tb Zr Zr Zr Nd Tb Nd Zr Zr Zr Nd Nd Nd Zr Zr Zr Nd Tb Nd Zr Zr Zr Tb Nd Tb, ×192, 27.88, +3.4, left the framework
Nd Tb Zr Zr Nd Zr Nd Nd Zr Zr Tb Zr Nd Tb Zr Zr Nd Zr Nd Nd Zr Zr Tb Zr Tb Nd Zr Zr Nd Zr Nd Nd Zr Zr Tb Zr Nd Tb Zr Zr Nd Zr Nd Nd Zr Zr Tb Zr, Cm, ×96, 27.86, +1.4
Nd Tb Nd Zr Zr Zr Tb Zr Nd Zr Zr Nd Nd Nd Nd Zr Zr Zr Tb Zr Tb Zr Zr Tb Nd Nd Nd Zr Zr Zr Tb Zr Nd Zr Zr Tb Nd Nd Nd Zr Zr Zr Tb Zr Nd Zr Zr Nd, ×192, 27.89, +3.5, left the framework
Tb Tb Zr Zr Tb Zr Nd Nd Zr Zr Tb Zr Nd Tb Zr Zr Nd Zr Nd Nd Zr Zr Tb Zr Nd Nd Zr Zr Nd Zr Nd Nd Zr Zr Nd Zr Nd Tb Zr Zr Nd Zr Nd Nd Zr Zr Tb Zr, Cm, ×96, 27.87, +2.9
Nd Nd Tb Zr Zr Zr Nd Tb Nd Zr Zr Zr Nd Nd Nd Zr Zr Zr Tb Tb Tb Zr Zr Zr Nd Nd Nd Zr Zr Zr Nd Tb Nd Zr Zr Zr Nd Nd Nd Zr Zr Zr Nd Tb Tb Zr Zr Zr, ×192, 27.87, +3.1
Nd Nd Tb Zr Nd Zr Nd Nd Zr Zr Zr Zr Nd Nd Tb Zr Tb Zr Nd Nd Zr Zr Zr Zr Nd Nd Tb Zr Tb Zr Nd Tb Zr Zr Zr Zr Nd Nd Tb Zr Nd Zr Nd Tb Zr Zr Zr Zr, ×192, 27.87, +2.9
Tb Zr Zr Zr Nd Zr Nd Nd Zr Tb Nd Zr Tb Zr Zr Zr Nd Zr Nd Nd Zr Tb Nd Zr Tb Zr Zr Zr Nd Zr Nd Nd Zr Tb Nd Zr Nd Zr Zr Zr Nd Zr Nd Tb Zr Nd Tb Zr, ×192, 27.88, +3.5
Nd Nd Tb Zr Tb Zr Nd Nd Zr Zr Zr Zr Nd Tb Nd Zr Tb Zr Nd Nd Zr Zr Zr Zr Nd Nd Tb Zr Tb Zr Nd Nd Zr Zr Zr Zr Nd Nd Tb Zr Tb Zr Nd Nd Zr Zr Zr Zr, Cm, ×96, 27.86, +1.5
Zr Zr Zr Nd Tb Nd Zr Zr Zr Nd Nd Tb Zr Zr Zr Nd Nd Tb Zr Zr Zr Nd Nd Tb Zr Zr Zr Nd Nd Tb Zr Zr Zr Nd Tb Tb Zr Zr Zr Nd Nd Nd Zr Zr Zr Nd Nd Tb, ×192, 27.87, +3.5, left the framework
Nd Nd Tb Zr Tb Zr Nd Nd Zr Zr Zr Zr Nd Nd Nd Zr Tb Zr Nd Nd Zr Zr Zr Zr Nd Nd Tb Zr Tb Zr Nd Nd Zr Zr Zr Zr Nd Nd Tb Zr Tb Zr Tb Nd Zr Zr Zr Zr, Cm, ×96, 27.87, +2.0
Zr Zr Zr Nd Nd Tb Zr Tb Zr Nd Nd Zr Zr Zr Zr Tb Nd Tb Zr Tb Zr Nd Nd Zr Zr Zr Zr Nd Nd Tb Zr Nd Zr Tb Nd Zr Zr Zr Zr Nd Nd Tb Zr Nd Zr Nd Nd Zr, ×192, 27.87, +2.8, left the framework
Nd Nd Zr Zr Tb Zr Nd Nd Zr Zr Tb Zr Nd Tb Zr Zr Nd Zr Nd Nd Zr Zr Tb Zr Nd Nd Zr Zr Nd Zr Nd Nd Zr Zr Tb Zr Nd Tb Zr Zr Tb Zr Nd Nd Zr Zr Tb Zr, ×192, 27.87, +2.2
Zr Zr Tb Nd Zr Nd Zr Zr Nd Tb Zr Nd Zr Zr Tb Nd Zr Nd Zr Zr Nd Tb Zr Nd Zr Zr Nd Nd Zr Nd Zr Zr Nd Tb Zr Nd Zr Zr Tb Nd Zr Tb Zr Zr Nd Tb Zr Nd, ×192, 27.88, +2.0, left the framework
Nd Nd Nd Zr Zr Zr Tb Zr Tb Zr Zr Tb Nd Nd Nd Zr Zr Zr Tb Zr Nd Zr Zr Tb Nd Nd Nd Zr Zr Zr Nd Zr Nd Zr Zr Tb Nd Nd Nd Zr Zr Zr Nd Zr Tb Zr Zr Tb, ×192, 27.86, +1.9, left the framework
Nd Tb Zr Zr Tb Zr Nd Nd Zr Zr Nd Zr Nd Tb Zr Zr Nd Zr Nd Nd Zr Zr Tb Zr Nd Tb Zr Zr Tb Zr Nd Nd Zr Zr Tb Zr Nd Nd Zr Zr Nd Zr Nd Nd Zr Zr Tb Zr, ×192, 27.87, +3.0
Zr Zr Zr Nd Nd Nd Zr Tb Zr Nd Nd Zr Zr Zr Zr Nd Nd Nd Zr Tb Zr Nd Nd Zr Zr Zr Zr Nd Nd Tb Zr Tb Zr Nd Nd Zr Zr Zr Zr Tb Tb Tb Zr Tb Zr Nd Nd Zr, ×192, 27.87, +2.7, left the framework
Zr Zr Zr Nd Tb Nd Zr Zr Zr Nd Nd Nd Zr Zr Zr Nd Tb Nd Zr Zr Zr Nd Tb Tb Zr Zr Zr Nd Tb Nd Zr Zr Zr Nd Nd Tb Zr Zr Zr Nd Nd Tb Zr Zr Zr Nd Nd Tb, ×192, 27.87, +3.1, left the framework
Zr Zr Zr Tb Nd Zr Tb Nd Zr Nd Nd Zr Zr Zr Zr Tb Nd Zr Nd Nd Zr Nd Nd Zr Zr Zr Zr Tb Tb Zr Tb Nd Zr Tb Nd Zr Zr Zr Zr Nd Nd Zr Tb Nd Zr Nd Nd Zr, ×192, 27.90, +3.5, left the framework
Zr Zr Zr Nd Tb Nd Zr Tb Zr Nd Nd Zr Zr Zr Zr Nd Nd Tb Zr Tb Zr Nd Nd Zr Zr Zr Zr Nd Nd Tb Zr Nd Zr Nd Nd Zr Zr Zr Zr Nd Tb Tb Zr Tb Zr Nd Nd Zr, ×192, 27.87, +2.8, left the framework
Zr Zr Zr Tb Nd Tb Zr Nd Zr Nd Nd Zr Zr Zr Zr Tb Nd Tb Zr Nd Zr Nd Nd Zr Zr Zr Zr Tb Nd Tb Zr Nd Zr Nd Nd Zr Zr Zr Zr Tb Nd Tb Zr Nd Zr Nd Nd Zr, Pma2, ×24, 27.84, +3.0
Zr Zr Zr Nd Nd Nd Zr Zr Zr Nd Nd Tb Zr Zr Zr Nd Tb Nd Zr Zr Zr Nd Nd Tb Zr Zr Zr Nd Nd Tb Zr Zr Zr Nd Tb Tb Zr Zr Zr Nd Tb Nd Zr Zr Zr Nd Nd Tb, Cm, ×96, 27.87, +2.9, left the framework
Zr Zr Zr Nd Nd Zr Tb Nd Zr Nd Nd Zr Zr Zr Zr Tb Nd Zr Tb Nd Zr Nd Nd Zr Zr Zr Zr Tb Nd Zr Tb Tb Zr Nd Nd Zr Zr Zr Zr Nd Tb Zr Tb Nd Zr Nd Nd Zr, ×192, 27.87, +2.8
Nd Zr Zr Zr Nd Zr Nd Nd Zr Tb Nd Zr Nd Zr Zr Zr Nd Zr Nd Nd Zr Tb Tb Zr Tb Zr Zr Zr Nd Zr Tb Nd Zr Tb Nd Zr Tb Zr Zr Zr Nd Zr Nd Nd Zr Tb Nd Zr, ×192, 27.87, +2.6
Zr Tb Nd Tb Zr Tb Zr Zr Nd Zr Zr Nd Zr Tb Nd Tb Zr Nd Zr Zr Nd Zr Zr Nd Zr Nd Nd Tb Zr Nd Zr Zr Nd Zr Zr Nd Zr Nd Tb Tb Zr Nd Zr Zr Nd Zr Zr Nd, ×192, 27.87, +2.6, left the framework
Tb Zr Zr Zr Nd Zr Nd Nd Zr Nd Nd Zr Tb Zr Zr Zr Nd Zr Nd Nd Zr Tb Nd Zr Tb Zr Zr Zr Nd Zr Tb Nd Zr Tb Nd Zr Tb Zr Zr Zr Nd Zr Nd Nd Zr Tb Nd Zr, ×192, 27.86, +1.2
Nd Tb Zr Zr Nd Zr Nd Nd Zr Zr Nd Zr Nd Tb Zr Zr Nd Zr Nd Nd Zr Zr Tb Zr Tb Nd Zr Zr Nd Zr Nd Nd Zr Zr Tb Zr Tb Tb Zr Zr Nd Zr Nd Nd Zr Zr Tb Zr, ×192, 27.87, +2.6
Tb Nd Nd Zr Zr Tb Zr Zr Nd Zr Zr Nd Tb Nd Nd Zr Zr Nd Zr Zr Nd Zr Zr Nd Nd Nd Nd Zr Zr Tb Zr Zr Tb Zr Zr Tb Tb Nd Nd Zr Zr Tb Zr Zr Nd Zr Zr Nd, ×192, 27.89, +3.3, left the framework
Zr Zr Zr Tb Nd Zr Tb Nd Zr Nd Nd Zr Zr Zr Zr Tb Nd Zr Nd Nd Zr Nd Nd Zr Zr Zr Zr Tb Nd Zr Nd Nd Zr Nd Tb Zr Zr Zr Zr Tb Nd Zr Tb Nd Zr Tb Nd Zr, ×192, 27.88, +2.9
Zr Zr Zr Tb Nd Tb Zr Zr Zr Nd Nd Tb Zr Zr Zr Nd Tb Nd Zr Zr Zr Nd Nd Tb Zr Zr Zr Nd Tb Nd Zr Zr Zr Nd Nd Tb Zr Zr Zr Nd Nd Nd Zr Zr Zr Nd Nd Tb, ×192, 27.87, +2.8, left the framework
Zr Zr Zr Tb Nd Zr Tb Nd Zr Tb Nd Zr Zr Zr Zr Tb Nd Zr Nd Nd Zr Nd Nd Zr Zr Zr Zr Tb Nd Zr Nd Nd Zr Nd Nd Zr Zr Zr Zr Tb Nd Zr Nd Nd Zr Tb Tb Zr, ×192, 27.86, +3.3
Nd Nd Tb Zr Tb Zr Nd Nd Zr Zr Zr Zr Nd Nd Nd Zr Tb Zr Nd Nd Zr Zr Zr Zr Tb Nd Tb Zr Tb Zr Nd Nd Zr Zr Zr Zr Nd Nd Tb Zr Tb Zr Nd Nd Zr Zr Zr Zr, ×192, 27.88, +2.0
Zr Zr Zr Nd Zr Nd Zr Zr Tb Nd Nd Nd Zr Zr Zr Nd Zr Nd Zr Zr Tb Tb Tb Nd Zr Zr Zr Nd Zr Nd Zr Zr Tb Nd Nd Nd Zr Zr Zr Nd Zr Nd Zr Zr Tb Nd Tb Tb, ×192, 27.87, +2.9, left the framework
Nd Nd Tb Zr Tb Zr Nd Tb Zr Zr Zr Zr Nd Nd Tb Zr Nd Zr Nd Nd Zr Zr Zr Zr Nd Nd Tb Zr Tb Zr Nd Nd Zr Zr Zr Zr Nd Tb Tb Zr Nd Zr Nd Nd Zr Zr Zr Zr, Cm, ×96, 27.87, +2.9
Tb Tb Nd Zr Zr Tb Zr Zr Nd Zr Zr Nd Nd Nd Nd Zr Zr Tb Zr Zr Nd Zr Zr Nd Nd Nd Nd Zr Zr Tb Zr Zr Nd Zr Zr Tb Tb Nd Nd Zr Zr Tb Zr Zr Nd Zr Zr Nd, ×192, 27.87, +2.6, left the framework
Zr Zr Zr Tb Nd Tb Zr Nd Zr Nd Nd Zr Zr Zr Zr Nd Nd Tb Zr Tb Zr Nd Nd Zr Zr Zr Zr Tb Nd Tb Zr Tb Zr Nd Nd Zr Zr Zr Zr Nd Nd Nd Zr Tb Zr Nd Nd Zr, Cm, ×96, 27.87, +3.0, left the framework
Zr Zr Zr Nd Zr Nd Zr Zr Tb Nd Nd Tb Zr Zr Zr Nd Zr Nd Zr Zr Nd Nd Tb Nd Zr Zr Zr Nd Zr Nd Zr Zr Tb Tb Tb Nd Zr Zr Zr Nd Zr Nd Zr Zr Tb Nd Tb Nd, ×192, 27.88, +2.9, left the framework
Zr Zr Zr Nd Zr Nd Zr Zr Tb Nd Tb Nd Zr Zr Zr Nd Zr Nd Zr Zr Tb Nd Nd Tb Zr Zr Zr Nd Zr Nd Zr Zr Tb Nd Nd Tb Zr Zr Zr Nd Zr Nd Zr Zr Tb Nd Tb Nd, P2, ×96, 27.86, +1.9, left the framework
Tb Zr Zr Zr Nd Zr Nd Nd Zr Tb Nd Zr Tb Zr Zr Zr Nd Zr Nd Nd Zr Tb Nd Zr Nd Zr Zr Zr Nd Zr Nd Nd Zr Tb Tb Zr Nd Zr Zr Zr Nd Zr Tb Nd Zr Tb Nd Zr, ×192, 27.87, +2.7
Zr Zr Zr Nd Nd Tb Zr Nd Zr Nd Nd Zr Zr Zr Zr Nd Nd Tb Zr Tb Zr Nd Nd Zr Zr Zr Zr Tb Nd Tb Zr Tb Zr Nd Nd Zr Zr Zr Zr Nd Nd Tb Zr Tb Zr Nd Nd Zr, Cm, ×96, 27.86, +1.2, left the framework
Tb Nd Nd Zr Zr Nd Zr Zr Nd Zr Zr Nd Tb Nd Nd Zr Zr Tb Zr Zr Nd Zr Zr Tb Tb Nd Nd Zr Zr Tb Zr Zr Nd Zr Zr Tb Nd Nd Nd Zr Zr Tb Zr Zr Nd Zr Zr Nd, ×192, 27.88, +2.8, left the framework
Zr Zr Zr Nd Nd Nd Zr Zr Zr Nd Nd Tb Zr Zr Zr Nd Nd Tb Zr Zr Zr Nd Nd Tb Zr Zr Zr Tb Tb Nd Zr Zr Zr Nd Nd Tb Zr Zr Zr Nd Tb Nd Zr Zr Zr Nd Nd Tb, ×192, 27.87, +2.8, left the framework
Zr Zr Zr Nd Nd Nd Zr Nd Zr Nd Nd Zr Zr Zr Zr Nd Nd Tb Zr Tb Zr Tb Nd Zr Zr Zr Zr Nd Nd Tb Zr Tb Zr Nd Nd Zr Zr Zr Zr Tb Nd Tb Zr Tb Zr Nd Nd Zr, ×192, 27.88, +3.4, left the framework
Tb Zr Zr Zr Nd Zr Tb Nd Zr Nd Nd Zr Tb Zr Zr Zr Nd Zr Tb Nd Zr Nd Nd Zr Tb Zr Zr Zr Nd Zr Tb Nd Zr Nd Nd Zr Tb Zr Zr Zr Nd Zr Nd Nd Zr Tb Nd Zr, ×192, 27.85, +2.7
Zr Tb Nd Tb Zr Nd Zr Zr Nd Zr Zr Nd Zr Nd Nd Tb Zr Tb Zr Zr Nd Zr Zr Nd Zr Tb Nd Tb Zr Nd Zr Zr Nd Zr Zr Nd Zr Nd Nd Tb Zr Nd Zr Zr Tb Zr Zr Nd, ×192, 27.87, +3.3, left the framework
Zr Zr Tb Nd Zr Nd Zr Zr Nd Tb Zr Nd Zr Zr Tb Nd Zr Nd Zr Zr Tb Tb Zr Nd Zr Zr Nd Nd Zr Nd Zr Zr Nd Tb Zr Nd Zr Zr Nd Nd Zr Nd Zr Zr Tb Tb Zr Nd, ×192, 27.87, +3.2, left the framework
Zr Zr Zr Nd Zr Nd Zr Zr Tb Nd Tb Nd Zr Zr Zr Nd Zr Nd Zr Zr Nd Nd Tb Nd Zr Zr Zr Nd Zr Nd Zr Zr Tb Nd Tb Nd Zr Zr Zr Tb Zr Nd Zr Zr Tb Nd Tb Nd, Cm, ×96, 27.88, +2.0, left the framework
Nd Nd Tb Zr Tb Zr Nd Nd Zr Zr Zr Zr Nd Nd Tb Zr Tb Zr Nd Nd Zr Zr Zr Zr Nd Nd Tb Zr Tb Zr Nd Nd Zr Zr Zr Zr Nd Nd Tb Zr Tb Zr Nd Nd Zr Zr Zr Zr, Pbcm, ×12, 27.85, 0.0
Zr Zr Zr Tb Tb Zr Tb Nd Zr Nd Nd Zr Zr Zr Zr Nd Nd Zr Tb Nd Zr Nd Nd Zr Zr Zr Zr Nd Nd Zr Tb Nd Zr Nd Nd Zr Zr Zr Zr Tb Nd Zr Tb Tb Zr Nd Nd Zr, ×192, 27.87, +2.8
Zr Zr Zr Nd Tb Tb Zr Tb Zr Nd Nd Zr Zr Zr Zr Nd Nd Nd Zr Tb Zr Nd Nd Zr Zr Zr Zr Nd Nd Tb Zr Nd Zr Nd Nd Zr Zr Zr Zr Nd Tb Tb Zr Tb Zr Nd Nd Zr, ×192, 27.88, +2.8, left the framework
Nd Zr Zr Zr Nd Zr Nd Nd Zr Nd Nd Zr Tb Zr Zr Zr Nd Zr Nd Nd Zr Tb Nd Zr Tb Zr Zr Zr Nd Zr Tb Nd Zr Tb Nd Zr Tb Zr Zr Zr Nd Zr Tb Nd Zr Tb Nd Zr, ×192, 27.87, +2.6
Zr Zr Zr Nd Zr Nd Zr Zr Tb Nd Tb Nd Zr Zr Zr Nd Zr Nd Zr Zr Tb Tb Nd Nd Zr Zr Zr Nd Zr Nd Zr Zr Tb Tb Nd Nd Zr Zr Zr Nd Zr Nd Zr Zr Tb Nd Tb Nd, P2, ×96, 27.86, +2.7, left the framework
Tb Tb Nd Zr Zr Nd Zr Zr Nd Zr Zr Nd Tb Nd Tb Zr Zr Tb Zr Zr Nd Zr Zr Nd Tb Nd Nd Zr Zr Nd Zr Zr Nd Zr Zr Nd Tb Tb Nd Zr Zr Nd Zr Zr Nd Zr Zr Nd, ×192, 27.86, +3.3, left the framework
Nd Zr Zr Zr Nd Zr Nd Nd Zr Tb Nd Zr Nd Zr Zr Zr Nd Zr Nd Nd Zr Tb Nd Zr Tb Zr Zr Zr Nd Zr Nd Nd Zr Tb Nd Zr Tb Zr Zr Zr Nd Zr Tb Nd Zr Tb Tb Zr, ×192, 27.86, +2.6
Zr Zr Zr Nd Tb Nd Zr Zr Zr Nd Tb Tb Zr Zr Zr Nd Nd Nd Zr Zr Zr Nd Nd Tb Zr Zr Zr Nd Tb Tb Zr Zr Zr Nd Nd Tb Zr Zr Zr Nd Tb Nd Zr Zr Zr Nd Nd Nd, ×192, 27.87, +3.0, left the framework
Zr Zr Tb Nd Zr Nd Zr Zr Nd Nd Zr Tb Zr Zr Tb Nd Zr Nd Zr Zr Nd Tb Zr Nd Zr Zr Nd Nd Zr Nd Zr Zr Nd Tb Zr Nd Zr Zr Tb Nd Zr Nd Zr Zr Tb Tb Zr Nd, ×192, 27.89, +3.4, left the framework
Nd Zr Zr Zr Nd Zr Nd Nd Zr Tb Nd Zr Tb Zr Zr Zr Nd Zr Nd Nd Zr Tb Tb Zr Tb Zr Zr Zr Nd Zr Nd Nd Zr Tb Nd Zr Nd Zr Zr Zr Nd Zr Nd Tb Zr Tb Nd Zr, ×192, 27.88, +3.0
Nd Zr Zr Zr Nd Zr Nd Nd Zr Tb Nd Zr Nd Zr Zr Zr Nd Zr Nd Nd Zr Tb Nd Zr Nd Zr Zr Zr Tb Zr Nd Nd Zr Tb Tb Zr Tb Zr Zr Zr Nd Zr Nd Nd Zr Tb Tb Zr, ×192, 27.86, +3.3
Zr Zr Zr Nd Zr Nd Zr Zr Tb Nd Nd Tb Zr Zr Zr Nd Zr Tb Zr Zr Tb Nd Nd Nd Zr Zr Zr Nd Zr Nd Zr Zr Tb Nd Tb Nd Zr Zr Zr Nd Zr Nd Zr Zr Tb Nd Nd Tb, ×192, 27.86, +3.4, left the framework
Zr Zr Zr Nd Tb Nd Zr Zr Zr Nd Nd Tb Zr Zr Zr Nd Tb Tb Zr Zr Zr Nd Nd Tb Zr Zr Zr Nd Nd Tb Zr Zr Zr Nd Nd Nd Zr Zr Zr Nd Tb Nd Zr Zr Zr Nd Nd Tb, ×192, 27.88, +2.8, left the framework
Zr Zr Zr Nd Zr Nd Zr Zr Tb Nd Tb Tb Zr Zr Zr Nd Zr Tb Zr Zr Tb Nd Tb Nd Zr Zr Zr Nd Zr Nd Zr Zr Tb Nd Tb Nd Zr Zr Zr Nd Zr Nd Zr Zr Nd Nd Nd Nd, ×192, 27.88, +3.4, left the framework
Zr Zr Zr Nd Zr Nd Zr Zr Nd Nd Tb Nd Zr Zr Zr Nd Zr Nd Zr Zr Tb Nd Nd Nd Zr Zr Zr Nd Zr Nd Zr Zr Tb Nd Tb Nd Zr Zr Zr Nd Zr Tb Zr Zr Tb Nd Tb Tb, Cm, ×96, 27.89, +3.4, left the framework
Zr Tb Tb Tb Zr Nd Zr Zr Nd Zr Zr Nd Zr Tb Nd Tb Zr Nd Zr Zr Nd Zr Zr Tb Zr Nd Nd Tb Zr Nd Zr Zr Nd Zr Zr Nd Zr Nd Nd Tb Zr Nd Zr Zr Nd Zr Zr Nd, ×192, 27.88, +3.5, left the framework
Nd Nd Nd Zr Zr Zr Nd Tb Tb Zr Zr Zr Tb Nd Nd Zr Zr Zr Tb Tb Nd Zr Zr Zr Nd Nd Nd Zr Zr Zr Nd Nd Tb Zr Zr Zr Nd Nd Nd Zr Zr Zr Nd Tb Tb Zr Zr Zr, ×192, 27.89, +3.2
Tb Nd Nd Zr Zr Nd Zr Zr Nd Zr Zr Tb Tb Tb Nd Zr Zr Tb Zr Zr Nd Zr Zr Nd Nd Nd Nd Zr Zr Tb Zr Zr Nd Zr Zr Nd Tb Nd Nd Zr Zr Tb Zr Zr Nd Zr Zr Nd, ×192, 27.88, +2.9, left the framework
Zr Zr Nd Nd Zr Nd Zr Zr Tb Tb Zr Nd Zr Zr Tb Nd Zr Nd Zr Zr Nd Tb Zr Nd Zr Zr Tb Nd Zr Nd Zr Zr Nd Nd Zr Nd Zr Zr Tb Tb Zr Nd Zr Zr Nd Tb Zr Nd, P-1, ×96, 27.87, +3.0, left the framework
Nd Nd Nd Zr Zr Zr Tb Zr Tb Zr Zr Tb Nd Nd Nd Zr Zr Zr Nd Zr Nd Zr Zr Tb Nd Nd Nd Zr Zr Zr Tb Zr Tb Zr Zr Tb Nd Nd Nd Zr Zr Zr Tb Zr Nd Zr Zr Nd, Cm, ×96, 27.87, +3.0, left the framework
Zr Zr Zr Nd Tb Tb Zr Zr Zr Nd Nd Tb Zr Zr Zr Nd Nd Nd Zr Zr Zr Nd Nd Nd Zr Zr Zr Nd Tb Tb Zr Zr Zr Nd Nd Tb Zr Zr Zr Nd Tb Nd Zr Zr Zr Nd Nd Tb, Cm, ×96, 27.88, +3.1, left the framework
Zr Zr Zr Tb Nd Tb Zr Nd Zr Nd Nd Zr Zr Zr Zr Tb Nd Tb Zr Tb Zr Nd Nd Zr Zr Zr Zr Tb Nd Tb Zr Nd Zr Nd Nd Zr Zr Zr Zr Nd Nd Tb Zr Nd Zr Nd Nd Zr, Cm, ×96, 27.85, +2.7
Nd Nd Nd Zr Zr Zr Tb Zr Nd Zr Zr Nd Nd Tb Nd Zr Zr Zr Tb Zr Nd Zr Zr Tb Tb Nd Nd Zr Zr Zr Tb Zr Nd Zr Zr Nd Tb Nd Nd Zr Zr Zr Tb Zr Nd Zr Zr Nd, ×192, 27.87, +3.4, left the framework
Zr Zr Zr Nd Zr Nd Zr Zr Nd Nd Tb Nd Zr Zr Zr Nd Zr Nd Zr Zr Tb Nd Tb Tb Zr Zr Zr Nd Zr Nd Zr Zr Tb Nd Nd Nd Zr Zr Zr Nd Zr Nd Zr Zr Tb Tb Tb Nd, ×192, 27.87, +2.9, left the framework
Tb Zr Zr Zr Nd Zr Tb Tb Zr Nd Nd Zr Tb Zr Zr Zr Nd Zr Nd Nd Zr Nd Nd Zr Tb Zr Zr Zr Nd Zr Nd Nd Zr Tb Nd Zr Tb Zr Zr Zr Nd Zr Nd Nd Zr Tb Nd Zr, ×192, 27.88, +2.8
Tb Nd Nd Zr Zr Tb Zr Zr Nd Zr Zr Nd Tb Nd Nd Zr Zr Tb Zr Zr Nd Zr Zr Nd Nd Nd Nd Zr Zr Tb Zr Zr Nd Zr Zr Nd Nd Nd Tb Zr Zr Tb Zr Zr Nd Zr Zr Tb, ×192, 27.87, +3.0, left the framework
Zr Zr Zr Nd Tb Tb Zr Zr Zr Nd Nd Tb Zr Zr Zr Nd Nd Tb Zr Zr Zr Nd Nd Tb Zr Zr Zr Nd Tb Nd Zr Zr Zr Nd Nd Tb Zr Zr Zr Nd Tb Nd Zr Zr Zr Nd Nd Nd, ×192, 27.87, +2.6, left the framework
Nd Nd Tb Zr Nd Zr Tb Nd Zr Zr Zr Zr Nd Nd Tb Zr Tb Zr Nd Nd Zr Zr Zr Zr Nd Nd Tb Zr Tb Zr Nd Nd Zr Zr Zr Zr Nd Nd Tb Zr Tb Zr Nd Nd Zr Zr Zr Zr, Cm, ×96, 27.86, +2.0
Tb Tb Nd Zr Zr Nd Zr Zr Nd Zr Zr Tb Tb Nd Nd Zr Zr Tb Zr Zr Nd Zr Zr Nd Tb Nd Nd Zr Zr Tb Zr Zr Nd Zr Zr Nd Nd Nd Nd Zr Zr Tb Zr Zr Nd Zr Zr Nd, ×192, 27.88, +2.9, left the framework
Zr Zr Zr Nd Tb Nd Zr Zr Zr Nd Nd Tb Zr Zr Zr Nd Tb Nd Zr Zr Zr Nd Nd Tb Zr Zr Zr Nd Nd Nd Zr Zr Zr Nd Nd Tb Zr Zr Zr Nd Tb Nd Zr Zr Zr Nd Tb Tb, ×192, 27.86, +1.5, left the framework
Tb Tb Nd Zr Zr Tb Zr Zr Nd Zr Zr Tb Tb Nd Nd Zr Zr Nd Zr Zr Nd Zr Zr Nd Tb Nd Nd Zr Zr Nd Zr Zr Nd Zr Zr Nd Tb Nd Nd Zr Zr Tb Zr Zr Nd Zr Zr Nd, ×192, 27.87, +2.7, left the framework
Zr Zr Zr Nd Nd Nd Zr Zr Zr Nd Tb Tb Zr Zr Zr Nd Tb Nd Zr Zr Zr Nd Nd Tb Zr Zr Zr Nd Tb Nd Zr Zr Zr Nd Nd Tb Zr Zr Zr Nd Tb Nd Zr Zr Zr Nd Tb Nd, ×192, 27.88, +2.6, left the framework
Zr Tb Nd Tb Zr Nd Zr Zr Nd Zr Zr Nd Zr Tb Nd Tb Zr Nd Zr Zr Nd Zr Zr Nd Zr Nd Nd Nd Zr Tb Zr Zr Nd Zr Zr Nd Zr Tb Tb Tb Zr Nd Zr Zr Nd Zr Zr Nd, P-1, ×96, 27.88, +3.0, left the framework

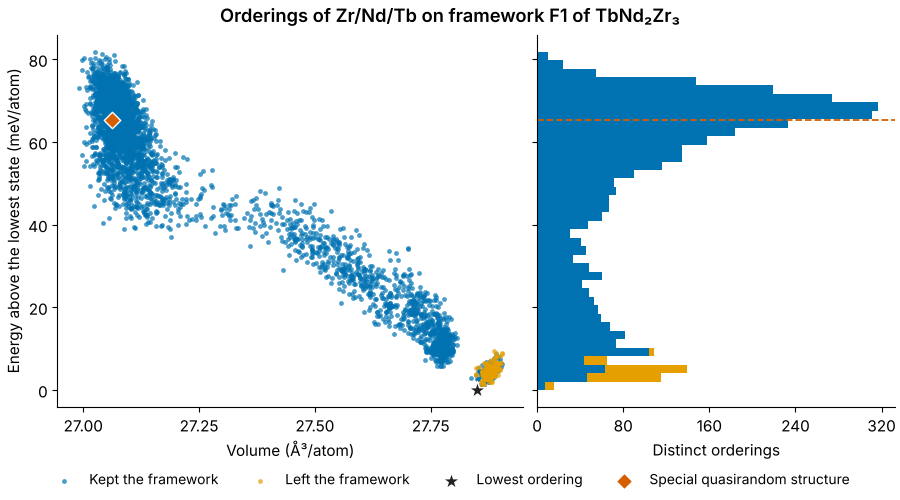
A sample of 3,978 orderings of Zr/Nd/Tb in the 48-atom cell of framework F1, weighted towards low energies, lies from 0.0 to +81.9 meV/atom once relaxed. The special quasirandom structure lies at +65.4. In 180 the atoms left the framework.
